# The melt: density, structure, diffusion and viscosity: Y12ZnSn4, polymorph F2

Y12ZnSn4 is treated as an alloy, with no charges.

Classical molecular dynamics of the melt in a learned interatomic potential, with diffusion from mean squared displacements and viscosity from the Green–Kubo relation. A melt has no memory of a polymorph, so this holds for the composition. The box holds 272 atoms for 82 ps, so the melt cannot part into two liquids or lose a gas as a real one might, and diffusion in so small a box is somewhat too slow. The nuclei are classical, and the potential has no explicit electrons.

A box of 272 atoms was melted at 2309 K and drawn out into a cube. Copies were run at 1.05, 1.2 and 1.35 times 1650 K, a working value that was set from the runs on polymorph F2 and is not a melting point. Each settled for 12 ps and was measured for 20 ps at zero pressure, and then ran for 50 ps at its mean volume with a weak thermostat. The time step was 3 fs.

A run is left out if it swelled to over 2.5 times the volume of the crystal at rest, as when something boils off, or if its volume drifted steadily by over 6% from the first three tenths of the measured stretch to the last three. So is any run hotter than one that swelled.

| T (K) | Volume over the crystal's | Drift (%) | Kept |
| --- | --- | --- | --- |
| 1730 | 1.09 ± 0.01 | 0.4 | yes |
| 1980 | 1.11 ± 0.01 | 0.2 | yes |
| 2230 | 1.13 ± 0.01 | -0.3 | yes |

## Density and heat capacity

The enthalpy is measured from the crystal at rest, whose volume is 28.66 Å³ per atom. Errors are from five blocks, and are doubled, since a melt's blocks are correlated. The density is 1.66054 × 94.535/V, where 94.535 is the mean atomic mass.

| T set (K) | T found (K) | Enthalpy (meV/atom) | V (Å³/atom) | Density (g/cm³) |
| --- | --- | --- | --- | --- |
| 1730 | 1714 | 613.2 ± 6.4 | 31.21 ± 0.05 | 5.029 ± 0.008 |
| 1980 | 1976 | 718.2 ± 11.8 | 31.82 ± 0.07 | 4.934 ± 0.011 |
| 2230 | 2241 | 815.1 ± 10.6 | 32.39 ± 0.19 | 4.847 ± 0.028 |

A melt that is still settling, or boiling, shows a drift. These are successive tenths of each measured stretch, as the enthalpy and V.

| Tenth | 1730 K | 1980 K | 2230 K |
| --- | --- | --- | --- |
| 1 | 611.8, 31.22 | 714.1, 31.72 | 808.9, 32.38 |
| 2 | 593.8, 31.05 | 694.7, 31.72 | 829.8, 32.56 |
| 3 | 608.9, 31.29 | 746.4, 31.92 | 817.5, 32.51 |
| 4 | 625.9, 31.16 | 731.8, 31.76 | 837.7, 32.63 |
| 5 | 620.2, 31.41 | 707.3, 31.93 | 841.2, 32.22 |
| 6 | 596.6, 31.01 | 729.4, 31.83 | 804.6, 32.40 |
| 7 | 601.2, 31.11 | 709.4, 31.72 | 805.1, 31.99 |
| 8 | 635.3, 31.30 | 709.8, 31.78 | 807.7, 32.11 |
| 9 | 630.2, 31.54 | 717.2, 31.93 | 798.8, 32.41 |
| 10 | 607.8, 31.06 | 721.5, 31.88 | 799.9, 32.66 |

A straight line's slope is Σ (T − T̄) y / Σ (T − T̄)², with the temperatures found, and its error is from the points' errors or their scatter, whichever is larger. With y = ln V the expansion is 9.71/138866 = 70 ± 12 × 10⁻⁶/K, and with y the enthalpy the heat capacity is 53209/138866 = 0.3832 meV/K per atom, or 4.45 ± 0.27 k.

## Structure

g(r) is the density of one element's atoms at a distance r from another's, over their mean density. It was gathered in steps of 0.05 Å, and is printed in steps of 0.1 Å from the first that isn't empty.

At 1730 K:

| r (Å) | Zn–Zn | Zn–Y | Zn–Sn | Y–Y | Y–Sn | Sn–Sn |
| --- | --- | --- | --- | --- | --- | --- |
| 2.05 | 0.10 | 0 | 0 | 0 | 0 | 0 |
| 2.15 | 0.18 | 0 | 0 | 0 | 0 | 0 |
| 2.25 | 0.81 | 0 | 0.02 | 0 | 0 | 0 |
| 2.35 | 1.49 | 0.02 | 0.06 | 0 | 0 | 0 |
| 2.45 | 1.39 | 0.12 | 0.25 | 0 | 0 | 0 |
| 2.55 | 2.05 | 0.47 | 0.67 | 0 | 0.02 | 0.01 |
| 2.65 | 1.78 | 1.07 | 0.85 | 0.01 | 0.13 | 0.04 |
| 2.75 | 1.82 | 2.05 | 1.04 | 0.05 | 0.62 | 0.11 |
| 2.85 | 1.48 | 2.89 | 1.10 | 0.13 | 1.59 | 0.18 |
| 2.95 | 1.44 | 3.13 | 1.13 | 0.29 | 2.75 | 0.22 |
| 3.05 | 1.11 | 2.92 | 0.86 | 0.58 | 3.53 | 0.30 |
| 3.15 | 0.96 | 2.78 | 0.87 | 1.04 | 3.79 | 0.30 |
| 3.25 | 0.83 | 2.47 | 0.71 | 1.56 | 3.45 | 0.39 |
| 3.35 | 0.59 | 1.89 | 0.62 | 1.92 | 2.97 | 0.34 |
| 3.45 | 1.05 | 1.63 | 0.70 | 2.22 | 2.35 | 0.32 |
| 3.55 | 0.53 | 1.16 | 0.63 | 2.35 | 1.79 | 0.41 |
| 3.65 | 0.72 | 1.05 | 0.60 | 2.29 | 1.35 | 0.47 |
| 3.75 | 0.71 | 0.82 | 0.61 | 2.10 | 1.05 | 0.49 |
| 3.85 | 0.56 | 0.72 | 0.66 | 1.85 | 0.81 | 0.63 |
| 3.95 | 0.61 | 0.67 | 0.73 | 1.62 | 0.63 | 0.68 |
| 4.05 | 0.61 | 0.59 | 0.71 | 1.33 | 0.52 | 0.76 |
| 4.15 | 0.63 | 0.53 | 0.79 | 1.13 | 0.45 | 0.86 |
| 4.25 | 0.73 | 0.49 | 0.85 | 1.00 | 0.41 | 1.05 |
| 4.35 | 0.66 | 0.51 | 1.05 | 0.86 | 0.37 | 1.19 |
| 4.45 | 0.78 | 0.50 | 1.10 | 0.75 | 0.35 | 1.29 |
| 4.55 | 0.87 | 0.49 | 1.19 | 0.67 | 0.37 | 1.43 |
| 4.65 | 0.77 | 0.57 | 1.12 | 0.61 | 0.39 | 1.58 |
| 4.75 | 1.10 | 0.61 | 1.31 | 0.57 | 0.41 | 1.52 |
| 4.85 | 0.99 | 0.66 | 1.35 | 0.55 | 0.48 | 1.57 |
| 4.95 | 1.14 | 0.73 | 1.21 | 0.56 | 0.53 | 1.65 |
| 5.05 | 1.14 | 0.76 | 1.26 | 0.57 | 0.63 | 1.51 |
| 5.15 | 1.27 | 0.86 | 1.25 | 0.59 | 0.71 | 1.38 |
| 5.25 | 0.92 | 0.99 | 1.30 | 0.65 | 0.79 | 1.38 |
| 5.35 | 0.84 | 1.02 | 1.27 | 0.71 | 0.91 | 1.33 |
| 5.45 | 1.10 | 1.04 | 1.24 | 0.78 | 0.97 | 1.12 |
| 5.55 | 1.13 | 1.15 | 1.26 | 0.90 | 1.04 | 1.19 |
| 5.65 | 1.26 | 1.16 | 1.25 | 1.00 | 1.13 | 1.09 |
| 5.75 | 1.03 | 1.21 | 1.22 | 1.07 | 1.17 | 1.07 |
| 5.85 | 1.01 | 1.25 | 1.22 | 1.18 | 1.20 | 1.11 |
| 5.95 | 1.14 | 1.26 | 1.14 | 1.20 | 1.25 | 1.09 |

At 1980 K:

| r (Å) | Zn–Zn | Zn–Y | Zn–Sn | Y–Y | Y–Sn | Sn–Sn |
| --- | --- | --- | --- | --- | --- | --- |
| 2.15 | 0.09 | 0 | 0 | 0 | 0 | 0 |
| 2.25 | 0.66 | 0 | 0.02 | 0 | 0 | 0 |
| 2.35 | 1.30 | 0.01 | 0.17 | 0 | 0 | 0 |
| 2.45 | 1.90 | 0.15 | 0.37 | 0 | 0 | 0.01 |
| 2.55 | 2.03 | 0.47 | 0.82 | 0 | 0.02 | 0.02 |
| 2.65 | 2.24 | 1.20 | 1.12 | 0.02 | 0.18 | 0.05 |
| 2.75 | 1.69 | 2.05 | 1.23 | 0.06 | 0.69 | 0.12 |
| 2.85 | 1.57 | 2.52 | 1.23 | 0.15 | 1.62 | 0.22 |
| 2.95 | 1.07 | 2.94 | 1.08 | 0.36 | 2.69 | 0.27 |
| 3.05 | 0.77 | 2.86 | 1.11 | 0.66 | 3.43 | 0.41 |
| 3.15 | 1.19 | 2.71 | 0.98 | 1.07 | 3.60 | 0.31 |
| 3.25 | 0.57 | 2.22 | 0.86 | 1.49 | 3.34 | 0.34 |
| 3.35 | 0.83 | 1.98 | 0.77 | 1.88 | 2.84 | 0.39 |
| 3.45 | 0.82 | 1.54 | 0.64 | 2.11 | 2.22 | 0.36 |
| 3.55 | 0.40 | 1.27 | 0.63 | 2.24 | 1.78 | 0.43 |
| 3.65 | 0.67 | 1.10 | 0.63 | 2.13 | 1.41 | 0.40 |
| 3.75 | 0.63 | 0.85 | 0.70 | 2.07 | 1.09 | 0.53 |
| 3.85 | 0.63 | 0.80 | 0.64 | 1.83 | 0.86 | 0.60 |
| 3.95 | 0.92 | 0.68 | 0.66 | 1.58 | 0.68 | 0.66 |
| 4.05 | 0.70 | 0.64 | 0.79 | 1.37 | 0.60 | 0.75 |
| 4.15 | 0.59 | 0.53 | 0.81 | 1.19 | 0.51 | 0.86 |
| 4.25 | 1.03 | 0.55 | 0.94 | 1.00 | 0.44 | 0.99 |
| 4.35 | 0.87 | 0.53 | 0.95 | 0.91 | 0.42 | 1.13 |
| 4.45 | 1.11 | 0.54 | 1.02 | 0.80 | 0.40 | 1.26 |
| 4.55 | 0.98 | 0.55 | 1.16 | 0.71 | 0.44 | 1.23 |
| 4.65 | 0.92 | 0.57 | 1.14 | 0.66 | 0.43 | 1.40 |
| 4.75 | 1.13 | 0.62 | 1.13 | 0.62 | 0.47 | 1.42 |
| 4.85 | 1.01 | 0.69 | 1.20 | 0.60 | 0.49 | 1.46 |
| 4.95 | 1.00 | 0.67 | 1.21 | 0.58 | 0.57 | 1.40 |
| 5.05 | 1.13 | 0.80 | 1.28 | 0.59 | 0.64 | 1.47 |
| 5.15 | 1.01 | 0.81 | 1.17 | 0.62 | 0.71 | 1.42 |
| 5.25 | 0.94 | 0.93 | 1.22 | 0.66 | 0.83 | 1.34 |
| 5.35 | 1.07 | 0.97 | 1.26 | 0.71 | 0.90 | 1.23 |
| 5.45 | 0.83 | 1.08 | 1.20 | 0.78 | 0.99 | 1.21 |
| 5.55 | 1.17 | 1.13 | 1.17 | 0.87 | 1.05 | 1.14 |
| 5.65 | 1.09 | 1.22 | 1.14 | 0.96 | 1.09 | 1.18 |
| 5.75 | 1.02 | 1.15 | 1.27 | 1.05 | 1.14 | 1.19 |
| 5.85 | 1.35 | 1.21 | 1.27 | 1.14 | 1.18 | 1.13 |
| 5.95 | 0.89 | 1.24 | 1.20 | 1.17 | 1.20 | 1.19 |

At 2230 K:

| r (Å) | Zn–Zn | Zn–Y | Zn–Sn | Y–Y | Y–Sn | Sn–Sn |
| --- | --- | --- | --- | --- | --- | --- |
| 2.05 | 0.10 | 0 | 0 | 0 | 0 | 0 |
| 2.15 | 0.28 | 0 | 0.01 | 0 | 0 | 0 |
| 2.25 | 0.76 | 0 | 0.02 | 0 | 0 | 0 |
| 2.35 | 1.56 | 0.04 | 0.16 | 0 | 0 | 0 |
| 2.45 | 1.71 | 0.21 | 0.51 | 0 | 0 | 0 |
| 2.55 | 1.78 | 0.56 | 0.71 | 0.01 | 0.04 | 0.04 |
| 2.65 | 1.60 | 1.19 | 1.22 | 0.03 | 0.26 | 0.11 |
| 2.75 | 1.78 | 1.94 | 1.41 | 0.08 | 0.80 | 0.17 |
| 2.85 | 1.32 | 2.43 | 1.40 | 0.19 | 1.70 | 0.23 |
| 2.95 | 1.39 | 2.75 | 1.15 | 0.40 | 2.62 | 0.32 |
| 3.05 | 0.93 | 2.82 | 1.05 | 0.70 | 3.24 | 0.40 |
| 3.15 | 0.87 | 2.62 | 1.02 | 1.10 | 3.42 | 0.37 |
| 3.25 | 0.57 | 2.24 | 0.81 | 1.49 | 3.22 | 0.36 |
| 3.35 | 0.69 | 1.86 | 0.72 | 1.79 | 2.67 | 0.35 |
| 3.45 | 0.40 | 1.53 | 0.70 | 2.07 | 2.20 | 0.46 |
| 3.55 | 0.38 | 1.29 | 0.76 | 2.16 | 1.80 | 0.44 |
| 3.65 | 0.68 | 1.07 | 0.72 | 2.11 | 1.42 | 0.51 |
| 3.75 | 0.70 | 0.97 | 0.66 | 1.94 | 1.14 | 0.51 |
| 3.85 | 0.75 | 0.82 | 0.72 | 1.76 | 0.89 | 0.61 |
| 3.95 | 0.50 | 0.74 | 0.74 | 1.54 | 0.74 | 0.66 |
| 4.05 | 0.63 | 0.67 | 0.88 | 1.38 | 0.65 | 0.78 |
| 4.15 | 0.73 | 0.63 | 0.86 | 1.19 | 0.54 | 0.88 |
| 4.25 | 0.72 | 0.57 | 0.87 | 1.08 | 0.50 | 0.92 |
| 4.35 | 0.75 | 0.51 | 0.94 | 0.92 | 0.47 | 1.05 |
| 4.45 | 0.65 | 0.51 | 1.05 | 0.82 | 0.46 | 1.19 |
| 4.55 | 0.90 | 0.55 | 1.05 | 0.75 | 0.45 | 1.21 |
| 4.65 | 1.06 | 0.62 | 1.09 | 0.69 | 0.45 | 1.27 |
| 4.75 | 0.94 | 0.62 | 1.09 | 0.65 | 0.49 | 1.30 |
| 4.85 | 0.71 | 0.74 | 1.13 | 0.63 | 0.53 | 1.33 |
| 4.95 | 1.13 | 0.78 | 1.13 | 0.62 | 0.58 | 1.45 |
| 5.05 | 1.15 | 0.78 | 1.24 | 0.63 | 0.67 | 1.39 |
| 5.15 | 0.93 | 0.87 | 1.19 | 0.65 | 0.72 | 1.30 |
| 5.25 | 0.97 | 0.94 | 1.27 | 0.68 | 0.80 | 1.31 |
| 5.35 | 0.98 | 1.02 | 1.15 | 0.72 | 0.91 | 1.30 |
| 5.45 | 1.05 | 1.04 | 1.17 | 0.79 | 0.97 | 1.28 |
| 5.55 | 1.08 | 1.07 | 1.24 | 0.86 | 1.01 | 1.20 |
| 5.65 | 0.85 | 1.15 | 1.15 | 0.96 | 1.08 | 1.17 |
| 5.75 | 1.11 | 1.17 | 1.25 | 1.01 | 1.15 | 1.10 |
| 5.85 | 1.16 | 1.19 | 1.23 | 1.10 | 1.16 | 1.18 |
| 5.95 | 1.11 | 1.23 | 1.16 | 1.12 | 1.20 | 1.18 |

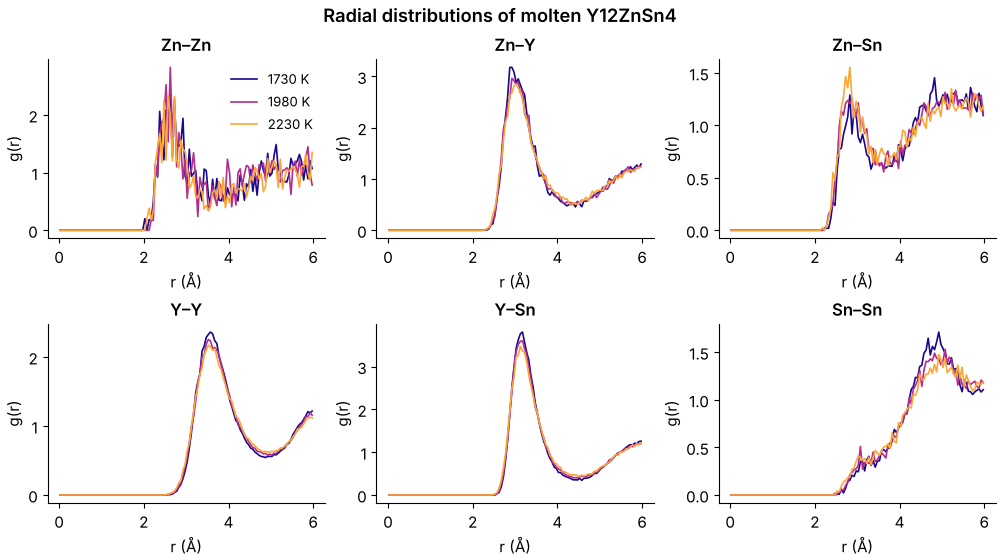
The radial distribution of each pair of elements in molten Y12ZnSn4, at 1730, 1980 and 2230 K.

The number of neighbours is the integral of 4πr²ρ g(r) out to the minimum after the first peak, on the finer steps. A peak under 0.8 doesn't count, and a pair is left out unless g(r), smoothed, then falls to under 1 and under 0.6 of the peak within the range gathered.

| T (K) | Pair | Peak (Å) | Height | Minimum (Å) | Of the second round the first | Of the first round the second |
| --- | --- | --- | --- | --- | --- | --- |
| 1730 | Zn–Zn | 2.62 | 2.3 | 3.90 | 0.40 | 0.40 |
| 1980 | Zn–Zn | 2.62 | 2.8 | 3.60 | 0.31 | 0.31 |
| 2230 | Zn–Zn | 2.58 | 2.3 | 3.55 | 0.28 | 0.28 |
| 1730 | Zn–Y | 2.93 | 3.2 | 4.35 | 8.31 | 0.69 |
| 1980 | Zn–Y | 2.93 | 3.0 | 4.45 | 8.40 | 0.70 |
| 2230 | Zn–Y | 3.03 | 2.9 | 4.40 | 8.13 | 0.68 |
| 1730 | Zn–Sn | 2.83 | 1.3 | 3.70 | 0.89 | 0.22 |
| 1980 | Zn–Sn | 2.88 | 1.3 | 3.55 | 0.88 | 0.22 |
| 2230 | Zn–Sn | 2.83 | 1.6 | 3.75 | 1.07 | 0.27 |
| 1730 | Y–Y | 3.58 | 2.4 | 4.90 | 10.51 | 10.51 |
| 1980 | Y–Y | 3.53 | 2.3 | 4.95 | 10.58 | 10.58 |
| 2230 | Y–Y | 3.53 | 2.2 | 4.95 | 10.42 | 10.42 |
| 1730 | Y–Sn | 3.18 | 3.8 | 4.50 | 3.08 | 9.25 |
| 1980 | Y–Sn | 3.18 | 3.6 | 4.45 | 3.00 | 9.00 |
| 2230 | Y–Sn | 3.12 | 3.5 | 4.55 | 3.04 | 9.12 |

## Diffusion

The mean squared displacement of Zn, in Å²:

| Time (ps) | 1730 K | 1980 K | 2230 K |
| --- | --- | --- | --- |
| 0.1 | 0.46 | 0.52 | 0.57 |
| 0.2 | 0.97 | 1.09 | 1.24 |
| 0.3 | 1.33 | 1.52 | 1.76 |
| 0.4 | 1.63 | 1.88 | 2.22 |
| 0.7 | 2.43 | 2.85 | 3.47 |
| 1.2 | 3.64 | 4.36 | 5.55 |
| 1.9 | 5.28 | 6.50 | 8.59 |
| 3.1 | 8.05 | 10.22 | 13.51 |
| 5.0 | 12.52 | 15.53 | 21.63 |
| 7.5 | 18.71 | 23.06 | 31.30 |
| 10.0 | 24.28 | 30.06 | 40.32 |
| 12.5 | 30.41 | 38.22 | 48.67 |
| 15.0 | 36.71 | 47.05 | 57.91 |
| 17.5 | 43.31 | 54.97 | 66.56 |
| 20.0 | 48.65 | 65.23 | 74.38 |

The mean squared displacement of Y, in Å²:

| Time (ps) | 1730 K | 1980 K | 2230 K |
| --- | --- | --- | --- |
| 0.1 | 0.35 | 0.39 | 0.44 |
| 0.2 | 0.67 | 0.78 | 0.92 |
| 0.3 | 0.85 | 1.01 | 1.22 |
| 0.4 | 1.01 | 1.22 | 1.50 |
| 0.7 | 1.40 | 1.78 | 2.27 |
| 1.2 | 1.98 | 2.64 | 3.47 |
| 1.9 | 2.78 | 3.81 | 5.14 |
| 3.1 | 4.09 | 5.86 | 7.99 |
| 5.0 | 6.16 | 9.01 | 12.57 |
| 7.5 | 9.02 | 13.51 | 18.85 |
| 10.0 | 11.95 | 17.88 | 25.02 |
| 12.5 | 14.79 | 22.07 | 31.07 |
| 15.0 | 18.00 | 26.52 | 37.32 |
| 17.5 | 20.71 | 30.70 | 43.19 |
| 20.0 | 23.88 | 34.61 | 48.72 |

The mean squared displacement of Sn, in Å²:

| Time (ps) | 1730 K | 1980 K | 2230 K |
| --- | --- | --- | --- |
| 0.1 | 0.27 | 0.30 | 0.34 |
| 0.2 | 0.61 | 0.70 | 0.81 |
| 0.3 | 0.84 | 1.01 | 1.20 |
| 0.4 | 1.00 | 1.24 | 1.50 |
| 0.7 | 1.39 | 1.81 | 2.29 |
| 1.2 | 1.97 | 2.65 | 3.52 |
| 1.9 | 2.74 | 3.80 | 5.17 |
| 3.1 | 3.99 | 5.75 | 8.05 |
| 5.0 | 5.85 | 8.77 | 12.34 |
| 7.5 | 8.36 | 13.01 | 18.12 |
| 10.0 | 11.08 | 16.85 | 23.27 |
| 12.5 | 13.63 | 20.98 | 28.18 |
| 15.0 | 16.65 | 24.96 | 33.90 |
| 17.5 | 19.73 | 28.51 | 38.69 |
| 20.0 | 23.23 | 32.43 | 43.66 |

D is a sixth of the slope between a tenth and four tenths of the run, with an error from resampling the atoms. The table has it in 10⁻⁵ cm²/s, which is a tenth of an Å²/ps.

| Element | 1730 K | 1980 K | 2230 K |
| --- | --- | --- | --- |
| Zn | 4.04 ± 0.69 | 5.46 ± 1.04 | 5.85 ± 0.57 |
| Y | 1.96 ± 0.09 | 2.85 ± 0.13 | 4.02 ± 0.17 |
| Sn | 1.91 ± 0.18 | 2.61 ± 0.19 | 3.46 ± 0.31 |

## Viscosity

The viscosity is V/kT times the integral of a shear stress's correlation with itself. Five independent shear stresses were followed, each in two halves of the run, and the error is the standard error of those ten. The table has the integral in mPa s against its upper limit.

| Limit (ps) | 1730 K | 1980 K | 2230 K |
| --- | --- | --- | --- |
| 0.2 | 2.86 ± 0.11 | 2.27 ± 0.12 | 2.37 ± 0.15 |
| 0.4 | 4.02 ± 0.20 | 3.03 ± 0.21 | 3.02 ± 0.26 |
| 0.6 | 4.85 ± 0.31 | 3.39 ± 0.25 | 3.45 ± 0.39 |
| 0.8 | 5.41 ± 0.40 | 3.65 ± 0.33 | 3.72 ± 0.46 |
| 1.0 | 5.89 ± 0.49 | 3.88 ± 0.42 | 3.96 ± 0.50 |
| 1.2 | 6.25 ± 0.55 | 3.93 ± 0.50 | 4.12 ± 0.54 |
| 1.4 | 6.51 ± 0.59 | 3.83 ± 0.56 | 4.11 ± 0.54 |
| 1.6 | 6.65 ± 0.62 | 3.51 ± 0.58 | 4.16 ± 0.55 |
| 1.8 | 6.82 ± 0.67 | 3.15 ± 0.62 | 4.16 ± 0.59 |
| 2.0 | 7.05 ± 0.76 | 2.93 ± 0.68 | 4.16 ± 0.60 |
| 2.2 | 7.24 ± 0.83 | 2.73 ± 0.76 | 4.20 ± 0.59 |
| 2.4 | 7.41 ± 0.92 | 2.67 ± 0.82 | 4.13 ± 0.62 |
| 2.6 | 7.52 ± 1.00 | 2.71 ± 0.89 | 4.12 ± 0.68 |
| 2.8 | 7.52 ± 1.10 | 2.63 ± 0.94 | 4.10 ± 0.76 |
| 3.0 | 7.56 ± 1.28 | 2.69 ± 1.01 | 4.10 ± 0.83 |
| 3.2 | 7.72 ± 1.47 | 2.95 ± 1.08 | 4.21 ± 0.86 |
| 3.4 | 7.83 ± 1.63 | 3.19 ± 1.14 | 4.15 ± 0.88 |
| 3.6 | 7.94 ± 1.75 | 3.40 ± 1.17 | 4.20 ± 0.90 |
| 3.8 | 8.01 ± 1.84 | 3.43 ± 1.20 | 4.38 ± 0.92 |
| 4.0 | 7.94 ± 1.86 | 3.47 ± 1.20 | 4.45 ± 0.95 |

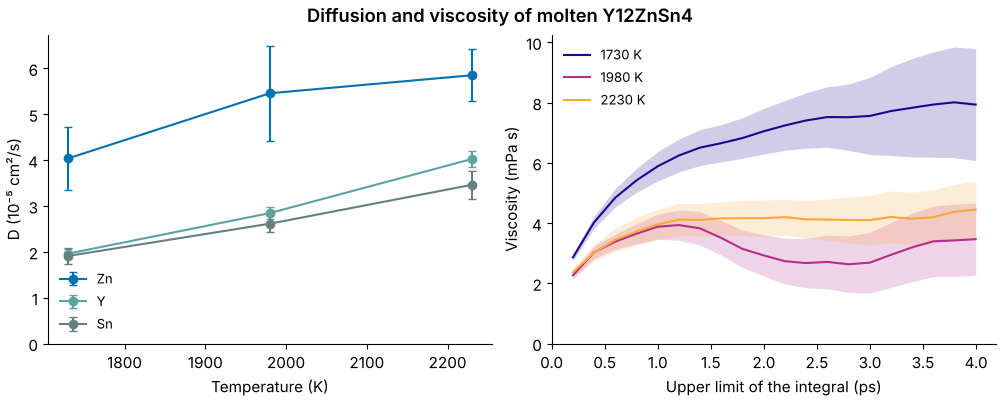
Each element's diffusion coefficient in molten Y12ZnSn4 against temperature (left), and the Green–Kubo integral of its shear stress with its standard error (right). Its noise grows with the limit, so a viscosity is read from the first stretch that rises by under 15%, if there is one, and leaves out any later drift.

Noise grows with the limit, so the value taken is the mean over the first stretch, from 0.6, 1, 1.4 or 2 ps to twice that, in which the integral rises by under 15%. Half that stretch's change is added to its error in quadrature. Failing such a stretch the last is used, and gives only a lower limit if the rise is larger than the error. At 1730 K it is 7.61 ± 1.39 mPa s, from 2 to 4 ps. At 1980 K it is 3.54 ± 0.73 mPa s, from 1 to 2 ps. At 2230 K it is 4.11 ± 0.56 mPa s, from 1 to 2 ps.
